# The search for the structures of SrSn3PbTe9 (part 2 of 2)

The nominal charges in SrSn3PbTe9 are Sr +2, Sn +4, Pb +4 and Te -2. A search relaxed 40888 starts, in cells of up to 56 atoms, and found 3479 distinct states, numbered from the lowest. These energies come from a learned interatomic potential, not from DFT, and are for static structures at zero pressure. They are in meV per atom above the lowest state. A structure is given by its space group, its conventional cell in Å and degrees, and one atom of each site, with its Wyckoff position and fractional coordinates. Wave vectors and meshes refer to the primitive cell that was calculated, which isn't always the one printed. An atom's neighbours are those within 1.2 times the distance of its nearest, with each distance scaled by the two atoms' covalent radii, and any within the sum of those radii.

## The low-lying structures

S15, with 42 atoms in the cell that was calculated:
P1; a 4.452, b 13.429, c 22.746, α 101.3, β 90.7, γ 90.0
Sr 0.160 0.897 0.452
Sr 0.159 0.565 0.452
Sr 0.148 0.231 0.454
Sn 0.194 0.763 0.047
Sn 0.175 0.001 0.765
Sn 0.690 0.880 0.907
Sn 0.194 0.427 0.048
Sn 0.174 0.668 0.762
Sn 0.694 0.550 0.905
Sn 0.815 0.314 0.207
Sn 0.193 0.096 0.049
Sn 0.174 0.334 0.762
Te 0.669 0.835 0.761
Te 0.239 0.807 0.177
Te 0.656 0.076 0.490
Te 0.183 0.713 0.900
Te 0.118 0.690 0.332
Te 0.642 0.788 0.617
Te 0.694 0.595 0.047
Te 0.214 0.952 0.616
Te 0.673 0.855 0.333
Te 0.674 0.501 0.762
Te 0.239 0.467 0.178
Te 0.660 0.743 0.490
Te 0.183 0.385 0.900
Te 0.176 0.356 0.333
Te 0.713 0.452 0.616
Te 0.695 0.262 0.049
Te 0.144 0.616 0.617
Te 0.675 0.526 0.333
Te 0.668 0.167 0.760
Te 0.240 0.141 0.178
Te 0.657 0.410 0.490
Te 0.183 0.042 0.901
Te 0.182 0.027 0.335
Te 0.644 0.116 0.616
Te 0.694 0.928 0.046
Te 0.142 0.288 0.617
Te 0.619 0.191 0.334
Pb 0.787 0.644 0.196
Pb 0.690 0.216 0.908
Pb 0.799 0.983 0.209
Sr has 9 Te at 3.24–3.68 Å; Sn has 6 Te at 2.89–3.55 Å; Pb has 6 or 7 Te at 3.06–3.67 Å (uncounted ones from 3.67); Te–Te contacts of 2.83–3.19 Å.
Volume 31.75 Å³/atom. Energy +1.1 meV/atom.
By those neighbours, the Sr polyhedra share corners and faces with one another and form sheets; the Sn polyhedra share corners and edges with one another and form sheets; the Pb polyhedra share corners and edges with one another and form chains. All the bonds between cations and anions together form isolated groups and a three-dimensional network.

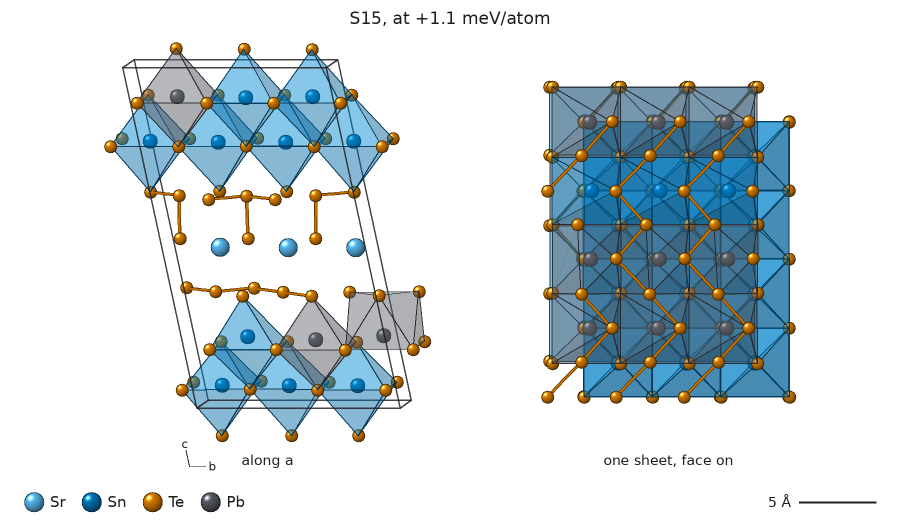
S15, at +1.1 meV/atom, seen along a (left) and as one sheet, face on (right), with its conventional cell outlined. Polyhedra are drawn round Sn and Pb, and the bonds of Sr are left out.

S16, with 42 atoms in the cell that was calculated:
P1; a 4.452, b 13.438, c 22.764, α 101.5, β 90.6, γ 90.1
Sr 0.169 0.896 0.452
Sr 0.165 0.564 0.453
Sr 0.154 0.229 0.454
Sn 0.204 0.761 0.049
Sn 0.183 0.003 0.765
Sn 0.701 0.879 0.908
Sn 0.204 0.424 0.048
Sn 0.705 0.546 0.905
Sn 0.202 0.092 0.049
Sn 0.182 0.332 0.763
Sn 0.701 0.213 0.907
Sn 0.827 0.982 0.209
Te 0.678 0.841 0.762
Te 0.249 0.810 0.179
Te 0.663 0.075 0.491
Te 0.189 0.716 0.903
Te 0.125 0.690 0.332
Te 0.648 0.788 0.617
Te 0.702 0.594 0.047
Te 0.222 0.951 0.617
Te 0.688 0.853 0.333
Te 0.683 0.497 0.763
Te 0.249 0.469 0.177
Te 0.667 0.743 0.490
Te 0.189 0.382 0.901
Te 0.198 0.354 0.336
Te 0.723 0.451 0.616
Te 0.701 0.260 0.046
Te 0.153 0.615 0.615
Te 0.676 0.526 0.334
Te 0.678 0.169 0.762
Te 0.250 0.135 0.178
Te 0.663 0.409 0.490
Te 0.189 0.048 0.902
Te 0.177 0.024 0.334
Te 0.653 0.116 0.618
Te 0.703 0.928 0.047
Te 0.149 0.288 0.617
Te 0.626 0.189 0.335
Pb 0.797 0.645 0.196
Pb 0.183 0.667 0.761
Pb 0.811 0.314 0.211
Sr has 9 Te at 3.23–3.68 Å; Sn has 5 or 6 Te at 2.89–3.45 Å; Pb has 6 or 7 Te at 3.06–3.65 Å (uncounted ones from 3.71); Te–Te contacts of 2.82–3.16 Å.
Volume 31.77 Å³/atom. Energy +1.1 meV/atom.

S17, with 42 atoms in the cell that was calculated:
P1; a 4.453, b 13.432, c 22.761, α 101.5, β 90.6, γ 90.1
Sr 0.161 0.895 0.451
Sr 0.158 0.564 0.452
Sr 0.147 0.229 0.453
Sn 0.198 0.762 0.047
Sn 0.175 0.998 0.764
Sn 0.695 0.881 0.907
Sn 0.198 0.426 0.048
Sn 0.175 0.668 0.761
Sn 0.698 0.547 0.904
Sn 0.196 0.094 0.048
Sn 0.694 0.215 0.906
Sn 0.819 0.983 0.208
Te 0.670 0.833 0.761
Te 0.241 0.810 0.177
Te 0.655 0.073 0.489
Te 0.180 0.713 0.900
Te 0.118 0.689 0.331
Te 0.642 0.787 0.617
Te 0.695 0.595 0.046
Te 0.214 0.950 0.616
Te 0.680 0.853 0.332
Te 0.675 0.505 0.762
Te 0.242 0.469 0.177
Te 0.659 0.742 0.490
Te 0.180 0.380 0.902
Te 0.191 0.354 0.335
Te 0.715 0.450 0.615
Te 0.694 0.260 0.045
Te 0.145 0.615 0.616
Te 0.669 0.525 0.334
Te 0.670 0.160 0.761
Te 0.242 0.136 0.177
Te 0.655 0.409 0.489
Te 0.180 0.047 0.901
Te 0.168 0.023 0.332
Te 0.644 0.114 0.616
Te 0.696 0.928 0.045
Te 0.141 0.286 0.614
Te 0.619 0.189 0.333
Pb 0.789 0.645 0.194
Pb 0.803 0.315 0.210
Pb 0.175 0.331 0.760
Sr has 9 Te at 3.24–3.68 Å; Sn has 5 or 6 Te at 2.89–3.44 Å; Pb has 6 or 7 Te at 3.05–3.66 Å (uncounted ones from 3.71); Te–Te contacts of 2.82–3.15 Å.
Volume 31.77 Å³/atom. Energy +1.2 meV/atom.

S18, with 42 atoms in the cell that was calculated:
P1; a 4.442, b 13.474, c 22.275, α 90.5, β 90.2, γ 90.1
Sr 0.488 0.286 0.549
Sr 0.483 0.953 0.552
Sr 0.478 0.620 0.551
Sn 0.484 0.270 0.954
Sn 0.486 0.946 0.237
Sn 0.986 0.438 0.096
Sn 0.979 0.748 0.815
Sn 0.483 0.938 0.953
Sn 0.485 0.614 0.242
Sn 0.984 0.106 0.096
Sn 0.483 0.601 0.955
Sn 0.983 0.771 0.100
Te 0.986 0.784 0.239
Te 0.476 0.928 0.824
Te 0.983 0.454 0.513
Te 0.484 0.281 0.100
Te 0.960 0.621 0.671
Te 0.955 0.787 0.386
Te 0.982 0.108 0.956
Te 0.530 0.950 0.386
Te 0.514 0.783 0.672
Te 0.990 0.455 0.241
Te 0.479 0.599 0.825
Te 0.983 0.118 0.513
Te 0.484 0.948 0.100
Te 0.013 0.284 0.668
Te 0.030 0.450 0.387
Te 0.982 0.774 0.954
Te 0.459 0.614 0.386
Te 0.493 0.454 0.668
Te 0.986 0.111 0.240
Te 0.479 0.263 0.824
Te 0.980 0.786 0.513
Te 0.484 0.614 0.102
Te 0.980 0.949 0.670
Te 0.959 0.114 0.386
Te 0.982 0.440 0.956
Te 0.455 0.287 0.388
Te 0.450 0.121 0.669
Pb 0.977 0.412 0.796
Pb 0.486 0.280 0.242
Pb 0.973 0.078 0.796
Sr has 9 Te at 3.24–3.71 Å; Sn has 5 or 6 Te at 2.89–3.31 Å; Pb has 6 or 7 Te at 3.06–3.61 Å (uncounted ones from 3.71); Te–Te contacts of 2.81–3.13 Å.
Volume 31.74 Å³/atom. Energy +1.2 meV/atom.

S19, with 42 atoms in the cell that was calculated:
Cm; a 44.841, b 13.385, c 4.468, α 90.0, β 95.3, γ 90.0
Sr 2a 0.647 0.500 0.882
Sr 4b 0.647 0.832 0.891
Sn 4b 0.849 0.331 0.631
Sn 2a 0.991 0.000 0.750
Sn 4b 0.920 0.165 0.194
Sn 2a 0.778 0.500 0.149
Sn 4b 0.992 0.332 0.752
Sn 2a 0.849 0.000 0.629
Te 4b 0.993 0.166 0.242
Te 4b 0.785 0.334 0.599
Te 4b 0.628 0.334 0.370
Te 4b 0.923 0.329 0.684
Te 4b 0.707 0.663 0.958
Te 4b 0.565 0.664 0.334
Te 2a 0.848 0.500 0.126
Te 2a 0.565 0.500 0.763
Te 2a 0.708 0.500 0.405
Te 2a 0.993 0.500 0.237
Te 2a 0.706 0.000 0.880
Te 2a 0.566 0.000 0.262
Te 4b 0.850 0.834 0.126
Te 4b 0.565 0.836 0.832
Te 4b 0.706 0.834 0.448
Te 2a 0.785 0.000 0.603
Te 2a 0.629 0.000 0.373
Te 2a 0.923 0.000 0.683
Pb 2a 0.921 0.500 0.192
Pb 4b 0.769 0.833 0.145
Sr has 9 Te at 3.24–3.68 Å; Sn has 6 Te at 2.89–3.41 Å; Pb has 6 or 7 Te at 3.06–3.66 Å (uncounted ones from 3.70); Te–Te contacts of 2.81–3.17 Å.
Volume 31.79 Å³/atom. Energy +1.2 meV/atom.

S20, with 42 atoms in the cell that was calculated:
P1; a 4.466, b 13.394, c 23.377, α 106.6, β 94.9, γ 90.0
Sr 0.119 0.856 0.707
Sr 0.109 0.524 0.709
Sr 0.110 0.188 0.708
Sn 0.371 0.822 0.303
Sn 0.250 0.012 0.020
Sn 0.857 0.724 0.445
Sn 0.371 0.485 0.303
Sn 0.248 0.678 0.017
Sn 0.808 0.580 0.159
Sn 0.373 0.154 0.303
Sn 0.248 0.343 0.017
Sn 0.808 0.252 0.162
Te 0.753 0.843 0.015
Te 0.405 0.883 0.433
Te 0.631 0.041 0.745
Te 0.314 0.741 0.155
Te 0.045 0.634 0.588
Te 0.665 0.774 0.871
Te 0.875 0.654 0.303
Te 0.237 0.938 0.872
Te 0.597 0.795 0.585
Te 0.758 0.510 0.017
Te 0.405 0.553 0.432
Te 0.630 0.709 0.745
Te 0.315 0.413 0.155
Te 0.120 0.297 0.589
Te 0.738 0.437 0.871
Te 0.877 0.319 0.301
Te 0.166 0.602 0.872
Te 0.552 0.464 0.591
Te 0.753 0.175 0.016
Te 0.402 0.220 0.432
Te 0.628 0.374 0.745
Te 0.315 0.084 0.155
Te 0.044 0.959 0.588
Te 0.665 0.102 0.872
Te 0.879 0.988 0.304
Te 0.167 0.274 0.872
Te 0.554 0.131 0.590
Pb 0.809 0.916 0.162
Pb 0.861 0.401 0.464
Pb 0.860 0.066 0.461
Sr has 9 Te at 3.24–3.68 Å; Sn has 6 Te at 2.88–3.43 Å; Pb has 6 or 7 Te at 3.06–3.68 Å (uncounted ones from 3.70); Te–Te contacts of 2.82–3.18 Å.
Volume 31.77 Å³/atom. Energy +1.3 meV/atom.

S21, with 42 atoms in the cell that was calculated:
P1; a 4.442, b 13.447, c 22.796, α 102.0, β 90.1, γ 90.1
Sr 0.548 0.899 0.451
Sr 0.538 0.566 0.454
Sr 0.549 0.232 0.453
Sn 0.550 0.775 0.048
Sn 0.547 0.010 0.765
Sn 0.058 0.698 0.208
Sn 0.549 0.444 0.048
Sn 0.547 0.674 0.762
Sn 0.051 0.560 0.908
Sn 0.549 0.111 0.049
Sn 0.548 0.342 0.763
Sn 0.049 0.230 0.907
Te 0.046 0.838 0.761
Te 0.555 0.828 0.178
Te 0.047 0.078 0.490
Te 0.550 0.717 0.901
Te 0.573 0.690 0.333
Te 0.023 0.793 0.616
Te 0.050 0.609 0.047
Te 0.594 0.957 0.617
Te 0.054 0.861 0.332
Te 0.052 0.505 0.762
Te 0.552 0.504 0.178
Te 0.043 0.746 0.490
Te 0.549 0.389 0.901
Te 0.549 0.360 0.335
Te 0.092 0.456 0.617
Te 0.050 0.275 0.046
Te 0.523 0.621 0.617
Te 0.016 0.529 0.335
Te 0.047 0.172 0.761
Te 0.549 0.169 0.178
Te 0.045 0.412 0.491
Te 0.550 0.061 0.901
Te 0.511 0.028 0.332
Te 0.024 0.121 0.617
Te 0.050 0.943 0.050
Te 0.522 0.293 0.617
Te 0.067 0.193 0.334
Pb 0.049 0.894 0.907
Pb 0.053 0.365 0.206
Pb 0.047 0.026 0.200
Sr has 9 Te at 3.24–3.70 Å; Sn has 5 or 6 Te at 2.88–3.39 Å; Pb has 6 or 7 Te at 3.05–3.65 Å (uncounted ones from 3.68); Te–Te contacts of 2.82–3.14 Å.
Volume 31.72 Å³/atom. Energy +1.3 meV/atom.

S22, with 42 atoms in the cell that was calculated:
P1; a 4.438, b 13.480, c 22.774, α 101.9, β 90.1, γ 90.1
Sr 0.526 0.891 0.454
Sr 0.520 0.559 0.454
Sr 0.513 0.224 0.456
Sn 0.526 0.775 0.049
Sn 0.525 0.999 0.767
Sn 0.026 0.890 0.909
Sn 0.527 0.440 0.051
Sn 0.523 0.668 0.763
Sn 0.028 0.556 0.907
Sn 0.038 0.359 0.211
Sn 0.526 0.109 0.051
Sn 0.025 0.225 0.910
Te 0.024 0.830 0.764
Te 0.528 0.829 0.178
Te 0.019 0.070 0.492
Te 0.527 0.712 0.902
Te 0.486 0.688 0.334
Te 0.998 0.786 0.619
Te 0.028 0.603 0.050
Te 0.572 0.949 0.619
Te 0.045 0.852 0.334
Te 0.029 0.502 0.765
Te 0.535 0.489 0.181
Te 0.022 0.738 0.492
Te 0.527 0.380 0.905
Te 0.555 0.350 0.336
Te 0.073 0.449 0.617
Te 0.028 0.269 0.049
Te 0.502 0.613 0.618
Te 0.026 0.522 0.335
Te 0.025 0.157 0.765
Te 0.531 0.165 0.180
Te 0.018 0.405 0.491
Te 0.527 0.046 0.904
Te 0.517 0.019 0.336
Te 0.001 0.112 0.619
Te 0.028 0.936 0.048
Te 0.497 0.285 0.617
Te 0.991 0.189 0.337
Pb 0.028 0.685 0.199
Pb 0.526 0.332 0.763
Pb 0.033 0.025 0.208
Sr has 9 Te at 3.24–3.68 Å; Sn has 5 or 6 Te at 2.88–3.41 Å; Pb has 6 or 7 Te at 3.05–3.64 Å (uncounted ones from 3.68); Te–Te contacts of 2.82–3.12 Å.
Volume 31.75 Å³/atom. Energy +1.4 meV/atom.

S23, with 42 atoms in the cell that was calculated:
P1; a 4.463, b 13.439, c 22.697, α 101.5, β 90.7, γ 90.0
Sr 0.155 0.896 0.451
Sr 0.151 0.564 0.452
Sr 0.142 0.228 0.453
Sn 0.205 0.763 0.050
Sn 0.174 0.000 0.765
Sn 0.778 0.644 0.190
Sn 0.202 0.427 0.050
Sn 0.172 0.668 0.762
Sn 0.695 0.545 0.903
Sn 0.202 0.097 0.050
Sn 0.690 0.217 0.908
Sn 0.786 0.979 0.196
Te 0.667 0.832 0.762
Te 0.224 0.806 0.180
Te 0.650 0.074 0.490
Te 0.180 0.707 0.902
Te 0.107 0.690 0.330
Te 0.635 0.787 0.616
Te 0.694 0.595 0.049
Te 0.210 0.951 0.617
Te 0.670 0.855 0.332
Te 0.672 0.504 0.763
Te 0.226 0.476 0.180
Te 0.654 0.742 0.489
Te 0.179 0.380 0.904
Te 0.188 0.354 0.335
Te 0.713 0.450 0.615
Te 0.692 0.262 0.048
Te 0.140 0.615 0.617
Te 0.657 0.526 0.334
Te 0.669 0.160 0.763
Te 0.227 0.138 0.180
Te 0.650 0.409 0.489
Te 0.180 0.051 0.902
Te 0.151 0.023 0.332
Te 0.639 0.114 0.617
Te 0.694 0.930 0.052
Te 0.136 0.286 0.615
Te 0.616 0.188 0.334
Pb 0.690 0.880 0.906
Pb 0.788 0.318 0.210
Pb 0.173 0.331 0.761
Sr has 9 Te at 3.24–3.70 Å; Sn has 6 Te at 2.89–3.43 Å; Pb has 6 or 7 Te at 3.06–3.62 Å (uncounted ones from 3.68); Te–Te contacts of 2.81–3.12 Å.
Volume 31.76 Å³/atom. Energy +1.4 meV/atom.

S24, with 42 atoms in the cell that was calculated:
P1; a 4.436, b 13.482, c 23.341, α 106.1, β 95.3, γ 90.2
Sr 0.236 0.527 0.454
Sr 0.232 0.196 0.455
Sr 0.225 0.860 0.457
Sn 0.527 0.812 0.051
Sn 0.380 0.008 0.764
Sn 0.954 0.912 0.909
Sn 0.094 0.354 0.193
Sn 0.525 0.479 0.051
Sn 0.382 0.678 0.767
Sn 0.525 0.142 0.049
Sn 0.381 0.343 0.765
Sn 0.956 0.241 0.906
Te 0.876 0.846 0.764
Te 0.584 0.530 0.180
Te 0.748 0.711 0.493
Te 0.449 0.750 0.903
Te 0.133 0.309 0.333
Te 0.785 0.443 0.618
Te 0.025 0.648 0.052
Te 0.360 0.607 0.619
Te 0.695 0.471 0.334
Te 0.876 0.513 0.763
Te 0.586 0.200 0.179
Te 0.751 0.379 0.492
Te 0.449 0.406 0.903
Te 0.218 0.970 0.338
Te 0.861 0.106 0.618
Te 0.024 0.313 0.050
Te 0.291 0.271 0.619
Te 0.679 0.142 0.337
Te 0.882 0.180 0.765
Te 0.586 0.867 0.180
Te 0.748 0.046 0.492
Te 0.449 0.078 0.902
Te 0.166 0.638 0.336
Te 0.790 0.771 0.620
Te 0.023 0.979 0.048
Te 0.286 0.943 0.619
Te 0.646 0.807 0.337
Pb 0.954 0.576 0.909
Pb 0.099 0.030 0.212
Pb 0.096 0.693 0.207
Sr has 9 Te at 3.23–3.68 Å; Sn has 6 Te at 2.88–3.49 Å; Pb has 6 Te at 3.05–3.59 Å (uncounted ones from 3.67); Te–Te contacts of 2.82–3.11 Å.
Volume 31.78 Å³/atom. Energy +1.4 meV/atom.

S25, with 42 atoms in the cell that was calculated:
P1; a 4.464, b 13.433, c 22.677, α 101.4, β 90.6, γ 90.0
Sr 0.163 0.899 0.453
Sr 0.158 0.566 0.454
Sr 0.151 0.231 0.454
Sn 0.207 0.766 0.053
Sn 0.182 0.006 0.768
Sn 0.696 0.880 0.906
Sn 0.765 0.646 0.191
Sn 0.205 0.431 0.052
Sn 0.700 0.551 0.905
Sn 0.205 0.100 0.053
Sn 0.179 0.334 0.765
Sn 0.767 0.978 0.193
Te 0.676 0.842 0.766
Te 0.215 0.809 0.184
Te 0.658 0.078 0.492
Te 0.184 0.717 0.906
Te 0.120 0.694 0.333
Te 0.641 0.790 0.617
Te 0.693 0.598 0.051
Te 0.217 0.954 0.619
Te 0.677 0.859 0.334
Te 0.679 0.498 0.765
Te 0.218 0.479 0.182
Te 0.661 0.746 0.491
Te 0.184 0.388 0.904
Te 0.193 0.358 0.336
Te 0.720 0.452 0.617
Te 0.691 0.266 0.054
Te 0.146 0.617 0.617
Te 0.660 0.529 0.336
Te 0.675 0.169 0.764
Te 0.218 0.139 0.183
Te 0.657 0.411 0.491
Te 0.184 0.045 0.905
Te 0.154 0.026 0.334
Te 0.646 0.117 0.619
Te 0.693 0.933 0.052
Te 0.144 0.290 0.619
Te 0.629 0.191 0.335
Pb 0.180 0.669 0.763
Pb 0.774 0.318 0.207
Pb 0.694 0.218 0.909
Sr has 9 Te at 3.24–3.71 Å; Sn has 6 Te at 2.89–3.56 Å; Pb has 6 or 7 Te at 3.08–3.67 Å (uncounted ones from 3.71); Te–Te contacts of 2.81–3.10 Å.
Volume 31.74 Å³/atom. Energy +1.5 meV/atom.

S26, with 42 atoms in the cell that was calculated:
P1; a 4.436, b 13.488, c 23.337, α 106.2, β 95.4, γ 90.1
Sr 0.230 0.528 0.455
Sr 0.224 0.197 0.455
Sr 0.219 0.862 0.457
Sn 0.517 0.812 0.051
Sn 0.370 0.011 0.765
Sn 0.088 0.358 0.194
Sn 0.517 0.480 0.051
Sn 0.374 0.678 0.768
Sn 0.945 0.577 0.910
Sn 0.517 0.144 0.050
Sn 0.372 0.345 0.765
Sn 0.947 0.246 0.907
Te 0.866 0.849 0.763
Te 0.577 0.533 0.181
Te 0.742 0.712 0.493
Te 0.440 0.743 0.903
Te 0.132 0.310 0.334
Te 0.780 0.445 0.620
Te 0.015 0.649 0.049
Te 0.353 0.608 0.619
Te 0.692 0.472 0.335
Te 0.868 0.516 0.764
Te 0.580 0.204 0.180
Te 0.745 0.380 0.493
Te 0.440 0.414 0.904
Te 0.213 0.973 0.338
Te 0.854 0.109 0.619
Te 0.016 0.315 0.051
Te 0.284 0.273 0.620
Te 0.669 0.143 0.337
Te 0.873 0.183 0.765
Te 0.579 0.866 0.180
Te 0.741 0.048 0.493
Te 0.440 0.086 0.903
Te 0.156 0.638 0.337
Te 0.781 0.772 0.619
Te 0.016 0.983 0.052
Te 0.279 0.945 0.620
Te 0.642 0.810 0.338
Pb 0.945 0.912 0.909
Pb 0.090 0.029 0.208
Pb 0.091 0.695 0.210
Sr has 9 Te at 3.24–3.68 Å; Sn has 6 Te at 2.88–3.48 Å; Pb has 6 or 7 Te at 3.05–3.65 Å (uncounted ones from 3.72); Te–Te contacts of 2.82–3.16 Å.
Volume 31.77 Å³/atom. Energy +1.5 meV/atom.

S688, with 42 atoms in the cell that was calculated:
P1; a 4.426, b 13.519, c 22.245, α 84.8, β 89.9, γ 90.0
Sr 0.874 0.795 0.406
Sr 0.871 0.126 0.406
Sr 0.867 0.459 0.407
Sn 0.375 0.984 0.144
Sn 0.369 0.270 0.577
Sn 0.387 0.246 0.872
Sn 0.876 0.839 0.998
Sn 0.374 0.603 0.574
Sn 0.876 0.172 0.001
Sn 0.366 0.936 0.577
Sn 0.385 0.912 0.870
Sn 0.876 0.502 0.005
Te 0.376 0.021 0.008
Te 0.371 0.954 0.449
Te 0.858 0.098 0.587
Te 0.886 0.063 0.859
Te 0.874 0.834 0.127
Te 0.389 0.243 0.733
Te 0.829 0.081 0.728
Te 0.390 0.813 0.284
Te 0.850 0.977 0.283
Te 0.375 0.353 0.009
Te 0.369 0.286 0.449
Te 0.869 0.433 0.584
Te 0.887 0.396 0.856
Te 0.877 0.160 0.130
Te 0.325 0.580 0.728
Te 0.894 0.419 0.723
Te 0.375 0.142 0.285
Te 0.891 0.311 0.286
Te 0.375 0.688 0.010
Te 0.370 0.622 0.446
Te 0.869 0.763 0.583
Te 0.884 0.735 0.854
Te 0.876 0.497 0.132
Te 0.398 0.919 0.732
Te 0.895 0.741 0.721
Te 0.349 0.476 0.286
Te 0.872 0.645 0.285
Pb 0.379 0.313 0.153
Pb 0.382 0.584 0.885
Pb 0.377 0.650 0.156
Sr has 8 or 9 Te at 3.27–3.93 Å (uncounted ones from 4.02); Sn has 5 or 6 Te at 2.83–3.53 Å (uncounted ones from 3.43); Pb has 6 to 8 Te at 3.05–3.66 Å (uncounted ones from 3.73); Te–Te contacts of 2.89–3.13 Å.
Volume 31.56 Å³/atom. Energy +12.8 meV/atom.
By those neighbours, the Sr polyhedra share corners and faces with one another and form sheets; the Sn polyhedra share corners and edges with one another and form sheets; the Pb polyhedra share corners, edges and faces with one another and form chains. All the bonds between cations and anions together form isolated groups and sheets.

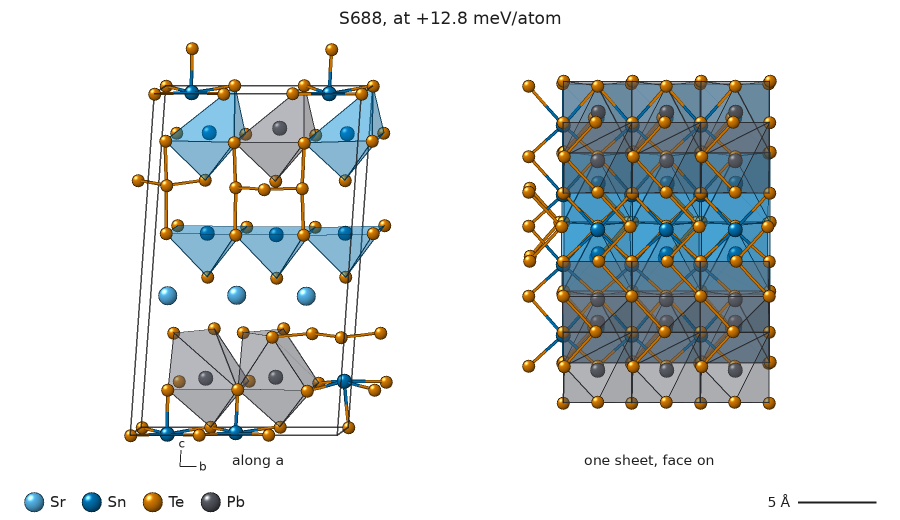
S688, at +12.8 meV/atom, seen along a (left) and as one sheet, face on (right), with its conventional cell outlined. Polyhedra are drawn round Sn and Pb where four to nine neighbours enclose it, and the bonds of Sr are left out.

S698, with 42 atoms in the cell that was calculated:
P1; a 4.426, b 13.516, c 23.094, α 73.6, β 89.9, γ 90.0
Sr 0.924 0.678 0.402
Sr 0.926 0.347 0.401
Sr 0.933 0.012 0.402
Sn 0.430 0.099 0.570
Sn 0.929 0.526 0.995
Sn 0.427 0.622 0.141
Sn 0.424 0.765 0.572
Sn 0.444 0.643 0.866
Sn 0.930 0.194 0.994
Sn 0.423 0.431 0.572
Sn 0.441 0.309 0.867
Sn 0.930 0.856 0.001
Te 0.429 0.039 0.005
Te 0.428 0.825 0.444
Te 0.926 0.926 0.580
Te 0.944 0.798 0.852
Te 0.926 0.804 0.129
Te 0.381 0.025 0.724
Te 0.951 0.866 0.719
Te 0.416 0.734 0.281
Te 0.919 0.904 0.282
Te 0.429 0.706 0.005
Te 0.426 0.492 0.444
Te 0.915 0.590 0.582
Te 0.942 0.465 0.854
Te 0.928 0.480 0.124
Te 0.446 0.686 0.728
Te 0.886 0.526 0.723
Te 0.420 0.405 0.280
Te 0.952 0.571 0.280
Te 0.429 0.373 0.004
Te 0.429 0.160 0.441
Te 0.926 0.257 0.579
Te 0.940 0.139 0.849
Te 0.925 0.142 0.123
Te 0.454 0.362 0.728
Te 0.951 0.189 0.717
Te 0.453 0.071 0.281
Te 0.918 0.237 0.280
Pb 0.423 0.950 0.152
Pb 0.438 0.977 0.880
Pb 0.423 0.288 0.145
Sr has 8 Te at 3.27–3.54 Å; Sn has 5 or 6 Te at 2.83–3.54 Å (uncounted ones from 3.43); Pb has 6 to 8 Te at 3.05–3.71 Å (uncounted ones from 3.73); Te–Te contacts of 2.89–3.18 Å.
Volume 31.55 Å³/atom. Energy +12.8 meV/atom.
By those neighbours, the Sr polyhedra share corners and faces with one another and form sheets; the Sn polyhedra share corners and edges with one another and form sheets; the Pb polyhedra share corners, edges and faces with one another and form chains. All the bonds between cations and anions together form isolated groups and sheets.

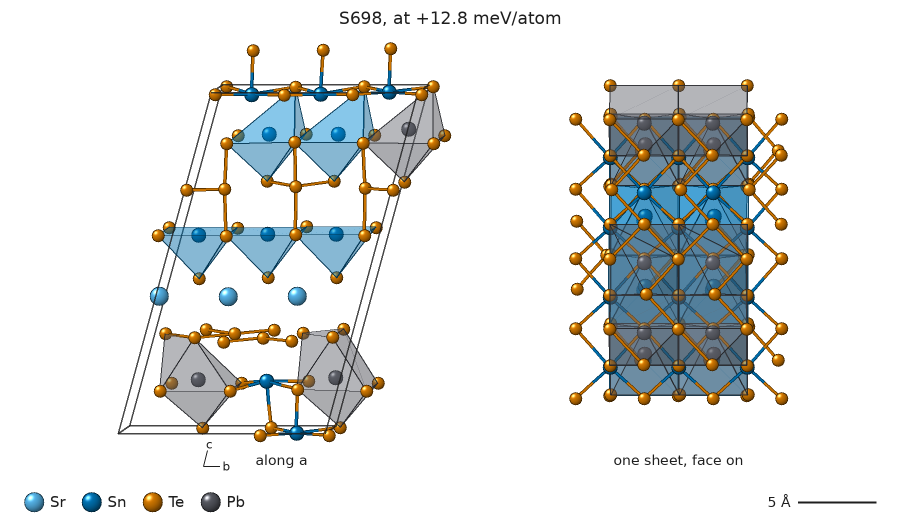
S698, at +12.8 meV/atom, seen along a (left) and as one sheet, face on (right), with its conventional cell outlined. Polyhedra are drawn round Sn and Pb where four to nine neighbours enclose it, and the bonds of Sr are left out.

S746, with 42 atoms in the cell that was calculated:
P1; a 4.480, b 13.362, c 22.668, α 78.6, β 84.8, γ 90.0
Sr 0.559 0.658 0.598
Sr 0.552 0.992 0.597
Sr 0.559 0.326 0.598
Sn 0.421 0.187 0.002
Sn 0.132 0.549 0.427
Sn 0.190 0.650 0.131
Sn 0.422 0.527 0.002
Sn 0.133 0.884 0.427
Sn 0.190 0.981 0.131
Sn 0.422 0.857 0.004
Sn 0.126 0.216 0.429
Sn 0.997 0.406 0.858
Te 0.076 0.839 0.556
Te 0.449 0.563 0.874
Te 0.643 0.384 0.420
Te 0.740 0.479 0.148
Te 0.872 0.359 0.995
Te 0.677 0.429 0.280
Te 0.176 0.606 0.272
Te 0.520 0.786 0.719
Te 0.013 0.617 0.719
Te 0.074 0.173 0.557
Te 0.451 0.900 0.875
Te 0.654 0.719 0.418
Te 0.739 0.810 0.146
Te 0.876 0.693 0.995
Te 0.737 0.766 0.279
Te 0.176 0.931 0.272
Te 0.513 0.118 0.719
Te 0.977 0.952 0.718
Te 0.078 0.507 0.556
Te 0.449 0.237 0.874
Te 0.644 0.053 0.420
Te 0.740 0.140 0.148
Te 0.876 0.025 0.995
Te 0.677 0.102 0.280
Te 0.249 0.267 0.274
Te 0.477 0.451 0.721
Te 0.017 0.286 0.719
Pb 0.997 0.741 0.852
Pb 0.997 0.075 0.852
Pb 0.200 0.318 0.124
Sr has 8 or 9 Te at 3.28–3.92 Å (uncounted ones from 3.95); Sn has 5 or 6 Te at 2.84–3.56 Å (uncounted ones from 3.44); Pb has 6 or 7 Te at 3.07–3.70 Å (uncounted ones from 3.72); Te–Te contacts of 2.92–3.19 Å.
Volume 31.54 Å³/atom. Energy +13.2 meV/atom.
By those neighbours, the Sr polyhedra share corners and faces with one another and form sheets; the Sn polyhedra share corners and edges with one another and form sheets; the Pb polyhedra share corners and edges with one another and form chains. All the bonds between cations and anions together form isolated groups and sheets.

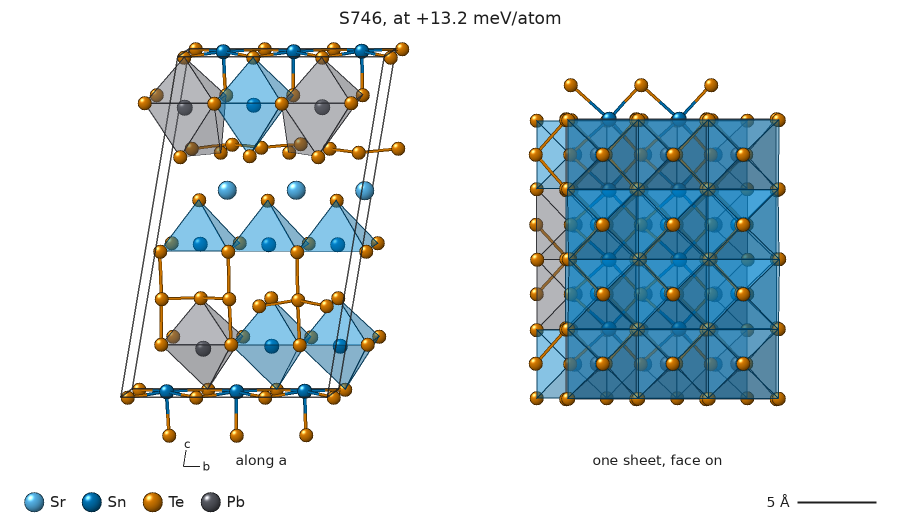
S746, at +13.2 meV/atom, seen along a (left) and as one sheet, face on (right), with its conventional cell outlined. Polyhedra are drawn round Sn and Pb where four to nine neighbours enclose it, and the bonds of Sr are left out.

S851, with 28 atoms in the cell that was calculated:
P1; a 6.274, b 6.283, c 22.855, α 97.4, β 97.9, γ 90.0
Sr 0.065 0.574 0.618
Sr 0.450 0.427 0.382
Sn 0.796 0.784 0.074
Sn 0.721 0.216 0.926
Sn 0.367 0.851 0.214
Sn 0.866 0.352 0.212
Sn 0.652 0.648 0.788
Sn 0.152 0.149 0.786
Te 0.363 0.347 0.206
Te 0.155 0.653 0.794
Te 0.866 0.851 0.213
Te 0.652 0.149 0.787
Te 0.294 0.283 0.070
Te 0.725 0.719 0.933
Te 0.793 0.282 0.067
Te 0.223 0.717 0.930
Te 0.761 0.251 0.501
Te 0.260 0.750 0.499
Te 0.292 0.781 0.066
Te 0.225 0.219 0.934
Te 0.428 0.908 0.341
Te 0.587 0.605 0.660
Te 0.929 0.395 0.340
Te 0.085 0.093 0.659
Te 0.757 0.751 0.499
Te 0.259 0.250 0.501
Pb 0.939 0.884 0.370
Pb 0.564 0.117 0.629
Sr has 8 Te at 3.28–3.49 Å; Sn has 6 Te at 2.86–3.31 Å; Pb has 7 Te at 3.05–3.57 Å; Te–Te contacts of 3.04–3.15 Å.
Volume 31.61 Å³/atom. Energy +14.0 meV/atom.
By those neighbours, the Sr polyhedra share corners and edges with one another and form sheets; the Sn polyhedra share corners and edges with one another and form sheets; the Pb polyhedra share corners with one another and form sheets. All the bonds between cations and anions together form isolated groups and a three-dimensional network.

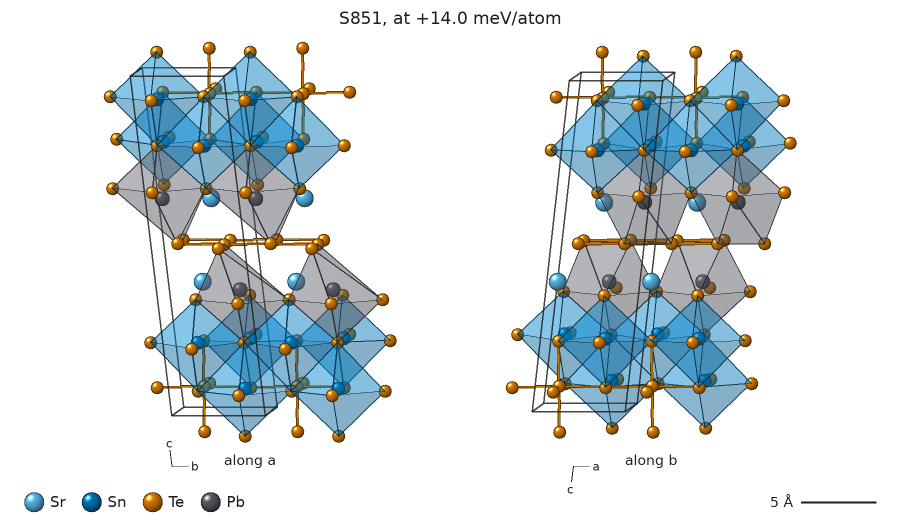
S851, at +14.0 meV/atom, seen along a (left) and along b (right), with its conventional cell outlined. Polyhedra are drawn round Sn and Pb, and the bonds of Sr are left out.

S1486, with 42 atoms in the cell that was calculated:
P1; a 4.422, b 13.579, c 22.679, α 101.4, β 95.6, γ 90.0
Sr 0.087 0.967 0.178
Sr 0.087 0.632 0.179
Sr 0.091 0.300 0.179
Sn 0.503 0.762 0.011
Sn 0.722 0.871 0.445
Sn 0.933 0.191 0.868
Sn 0.503 0.429 0.010
Sn 0.719 0.537 0.443
Sn 0.937 0.857 0.865
Sn 0.507 0.092 0.010
Sn 0.721 0.205 0.445
Sn 0.939 0.524 0.866
Te 0.788 0.929 0.577
Te 0.433 0.022 0.867
Te 0.223 0.053 0.449
Te 0.001 0.907 0.005
Te 0.565 0.786 0.137
Te 0.158 0.839 0.298
Te 0.643 0.006 0.298
Te 0.929 0.143 0.725
Te 0.346 0.984 0.734
Te 0.785 0.595 0.575
Te 0.446 0.689 0.871
Te 0.225 0.720 0.451
Te 0.001 0.575 0.005
Te 0.568 0.452 0.136
Te 0.142 0.506 0.299
Te 0.644 0.673 0.298
Te 0.846 0.806 0.727
Te 0.440 0.646 0.735
Te 0.787 0.263 0.577
Te 0.434 0.354 0.868
Te 0.224 0.387 0.451
Te 0.005 0.240 0.004
Te 0.568 0.120 0.136
Te 0.143 0.173 0.298
Te 0.657 0.339 0.299
Te 0.846 0.481 0.727
Te 0.347 0.308 0.734
Pb 0.293 0.094 0.584
Pb 0.290 0.761 0.587
Pb 0.290 0.429 0.587
Sr has 9 Te at 3.29–3.89 Å; Sn has 5 or 6 Te at 2.80–3.36 Å (uncounted ones from 3.38); Pb has 5 Te at 2.98–3.22 Å; Te–Te contacts of 2.85–3.17 Å.
Volume 31.64 Å³/atom. Energy +22.5 meV/atom.
By those neighbours, the Sr polyhedra share corners and faces with one another and form sheets; the Sn polyhedra share corners and edges with one another and form sheets; the Pb polyhedra share corners and edges with one another and form sheets. All the bonds between cations and anions together form isolated groups and sheets.

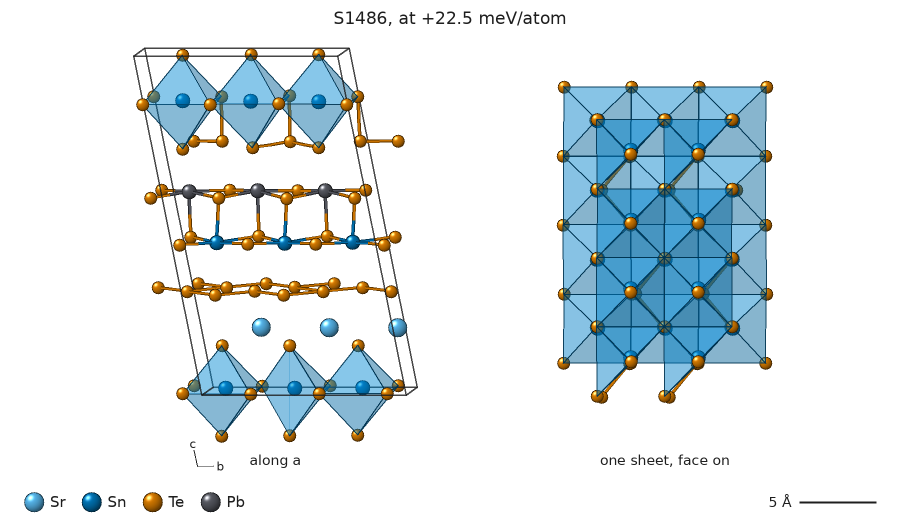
S1486, at +22.5 meV/atom, seen along a (left) and as one sheet, face on (right), with its conventional cell outlined. Polyhedra are drawn round Sn where four to nine neighbours enclose it, and the bonds of Sr are left out.

The lowest state's formation energy from the elements is -0.458 eV per atom. It lies at +15.2 meV/atom against the lowest mixture of the competing phases that were tried. At 0 K in this potential, SrSn3PbTe9 is unstable against decomposition into SrTe, Te, SnTe and SnTe2Pb. In this potential, at 100, 200 and 300 K SrSn3PbTe9 is unstable, and would split into Sn5Te6Pb, SnTe2Pb, SrTe and Te; at 450 and 600 K it is unstable, and would split into Sn5Te6Pb, SnTe4Pb3, SrTe and Te; at 750 and 900 K it is within 5 meV/atom of Sn5Te6Pb, SnTe4Pb3, SrTe and Te, which is taken as too close to call.
